# Photoelasticity: SbWS4F, polymorph S2

The nominal charges in SbWS4F are Sb +3, W +6, S -2 and F -1.

The modes are from r²SCAN+rVV10, and the response to a field from r²SCAN, in our DFT code.

A strain changes the refractive indices. The photoelastic tensor p is the slope of the inverse of ε∞ against the strain.

The relaxed cell was strained in each of the six ways, in both senses, with the atoms held at their fractional places. The stress in GPa, positive in tension, and the forces in eV/Å are from r²SCAN+rVV10 on a mesh of 6×4×2 k-points. ε∞ is from r²SCAN on a mesh of 5×3×2. That was only the starting mesh: at a gap of 1.79 eV our DFT code was left to choose the final one, which needn't settle ε∞ itself, and a finer start needn't end on a finer mesh. Shears are engineering strains, and tensors are listed as xx, yy, zz, yz, xz and xy. Our DFT code returned:

```
strain xx +1%
stress 1.8073 0.4556 0.5877 -0.0153 0.0203 -0.0337
ε∞ 9.125329 8.406665 4.352610 0.024835 0.053792 -0.466432
F1 -0.11613 -0.00160 0.10281
F2 -0.00242 -0.03323 -0.00041
F3 0.11735 -0.01128 0.10647
F4 0.11617 0.00148 -0.10285
F5 0.00264 0.03310 0.00010
F6 -0.11666 0.01203 -0.10599
S1 -0.17544 0.00117 -0.02486
S2 0.11719 0.03518 0.02917
S3 -0.00208 -0.03368 0.00712
S4 0.17150 -0.02296 -0.01382
S5 0.12934 -0.01372 -0.01527
S6 -0.12843 0.01456 0.01546
S7 0.00131 0.03507 -0.00768
S8 0.00285 0.01909 -0.03565
S9 -0.02644 -0.00042 0.10929
S10 -0.02764 0.00037 0.11264
S11 -0.02709 0.00156 -0.11173
S12 -0.02855 0.00089 -0.11188
S13 -0.02820 0.00197 0.11190
S14 -0.02709 0.00015 -0.11112
S15 -0.17318 0.02274 0.01398
S16 -0.00293 -0.01968 0.03550
S17 -0.11787 -0.03674 -0.02885
S18 0.17765 -0.00058 0.02199
S19 -0.02606 0.00124 0.11283
S20 -0.02655 -0.00152 0.11082
S21 -0.02716 0.00005 -0.11212
S22 -0.02832 0.00076 -0.11122
S23 -0.02858 -0.00012 0.11406
S24 -0.02699 -0.00049 -0.11248
Sb1 0.01086 0.01579 -0.21634
Sb2 0.11960 0.06352 -0.04338
Sb3 -0.11935 -0.06341 0.04391
Sb4 -0.12465 0.03666 -0.05619
Sb5 0.12386 -0.03764 0.05763
Sb6 -0.01216 -0.01642 0.21659
W1 0.05862 0.00033 -0.00014
W2 0.05306 -0.00076 -0.00247
W3 0.05678 -0.00137 0.00270
W4 0.05257 -0.00067 0.00199
W5 0.05621 -0.00046 -0.00433
W6 0.05235 -0.00096 0.00181

strain xx -1%
stress -1.9640 -0.4815 -0.6180 0.0151 -0.0239 0.0380
ε∞ 9.030832 8.380466 4.401427 0.029799 0.052872 -0.459330
F1 0.12153 0.00178 -0.10885
F2 0.00355 0.03367 0.00028
F3 -0.12355 0.01248 -0.11193
F4 -0.12145 -0.00219 0.10863
F5 -0.00345 -0.03378 -0.00037
F6 0.12327 -0.01261 0.11166
S1 0.19414 -0.00371 0.02665
S2 -0.12932 -0.04258 -0.03098
S3 0.00215 0.03518 -0.00584
S4 -0.18910 0.02898 0.01370
S5 -0.14216 0.01892 0.01380
S6 0.14162 -0.02042 -0.01448
S7 -0.00159 -0.03557 0.00489
S8 -0.00216 -0.02059 0.03460
S9 0.03237 0.00038 -0.11255
S10 0.03348 -0.00065 -0.11639
S11 0.03266 -0.00093 0.11478
S12 0.03386 -0.00037 0.11495
S13 0.03413 -0.00221 -0.11518
S14 0.03242 0.00054 0.11455
S15 0.19096 -0.02577 -0.01345
S16 0.00233 0.01924 -0.03571
S17 0.12951 0.04156 0.02997
S18 -0.19548 0.00295 -0.02399
S19 0.03168 -0.00144 -0.11610
S20 0.03231 0.00131 -0.11370
S21 0.03295 0.00016 0.11562
S22 0.03403 -0.00016 0.11452
S23 0.03435 -0.00018 -0.11764
S24 0.03257 0.00082 0.11540
Sb1 -0.01246 -0.01732 0.22893
Sb2 -0.13190 -0.06971 0.04398
Sb3 0.13095 0.06943 -0.04145
Sb4 0.13937 -0.04161 0.05866
Sb5 -0.13771 0.04354 -0.05826
Sb6 0.01216 0.01752 -0.22849
W1 -0.07035 -0.00044 -0.00010
W2 -0.06436 0.00051 0.00263
W3 -0.06836 0.00099 -0.00304
W4 -0.06399 0.00053 -0.00223
W5 -0.06749 0.00057 0.00454
W6 -0.06349 0.00117 -0.00202

strain yy +1%
stress 0.4590 1.9321 0.6278 -0.1103 0.0091 -0.0633
ε∞ 9.084745 8.462705 4.360392 0.028331 0.053321 -0.467227
F1 -0.00729 -0.02559 0.02898
F2 -0.01096 -0.34965 0.01621
F3 0.01142 -0.01636 0.02849
F4 0.00744 0.02528 -0.02901
F5 0.01152 0.34891 -0.01415
F6 -0.01140 0.01625 -0.02836
S1 -0.02396 -0.26978 -0.00008
S2 0.00317 -0.06522 0.06961
S3 0.02954 -0.22002 0.06242
S4 0.05082 0.11581 -0.08585
S5 0.00576 0.10239 -0.05993
S6 -0.00488 -0.10218 0.06044
S7 -0.02895 0.21968 -0.06159
S8 -0.00466 0.04339 -0.11537
S9 0.03301 -0.00174 0.10889
S10 0.03052 -0.00088 0.10824
S11 0.03207 -0.00005 -0.11080
S12 0.03272 0.00053 -0.10895
S13 0.03221 -0.00141 0.11184
S14 0.03160 -0.00011 -0.11202
S15 -0.04863 -0.11866 0.08660
S16 0.00385 -0.04067 0.11401
S17 -0.00346 0.06482 -0.06993
S18 0.02308 0.27204 -0.00275
S19 0.03132 -0.00059 0.10895
S20 0.03204 -0.00250 0.11243
S21 0.03369 -0.00181 -0.11373
S22 0.03089 0.00006 -0.10846
S23 0.03340 -0.00025 0.11292
S24 0.03144 -0.00217 -0.10869
Sb1 0.00970 0.33544 -0.07485
Sb2 0.00964 0.04498 -0.08895
Sb3 -0.00987 -0.04509 0.08999
Sb4 -0.00187 -0.01696 -0.10013
Sb5 0.00278 0.01593 0.10089
Sb6 -0.01075 -0.33570 0.07302
W1 -0.06579 0.00248 0.00037
W2 -0.06418 0.00167 0.00074
W3 -0.06466 0.00355 -0.00088
W4 -0.06434 0.00084 -0.00103
W5 -0.06497 0.00326 0.00080
W6 -0.06298 0.00009 -0.00037

strain yy -1%
stress -0.4778 -2.0979 -0.6629 0.1174 -0.0103 0.0693
ε∞ 9.070510 8.325530 4.393607 0.026357 0.053524 -0.458652
F1 0.00605 0.02759 -0.02981
F2 0.01354 0.38844 -0.01915
F3 -0.01120 0.01780 -0.02853
F4 -0.00608 -0.02778 0.02956
F5 -0.01384 -0.38789 0.01637
F6 0.01163 -0.01697 0.02860
S1 0.01896 0.30541 -0.00147
S2 -0.00338 0.06789 -0.07387
S3 -0.03283 0.24999 -0.06446
S4 -0.04911 -0.12241 0.09385
S5 -0.00226 -0.10878 0.06257
S6 0.00182 0.10804 -0.06360
S7 0.03197 -0.24854 0.06176
S8 0.00548 -0.04230 0.12565
S9 -0.03552 0.00176 -0.11224
S10 -0.03330 0.00071 -0.11174
S11 -0.03504 0.00085 0.11378
S12 -0.03599 -0.00005 0.11180
S13 -0.03494 0.00136 -0.11496
S14 -0.03490 0.00079 0.11535
S15 0.04683 0.12843 -0.09431
S16 -0.00451 0.03723 -0.12547
S17 0.00311 -0.07015 0.07361
S18 -0.01705 -0.30779 0.00431
S19 -0.03414 0.00051 -0.11201
S20 -0.03487 0.00227 -0.11540
S21 -0.03674 0.00213 0.11727
S22 -0.03388 0.00060 0.11166
S23 -0.03636 0.00000 -0.11647
S24 -0.03433 0.00262 0.11141
Sb1 -0.01236 -0.37259 0.08191
Sb2 -0.00974 -0.04700 0.09254
Sb3 0.00933 0.04697 -0.09057
Sb4 0.00114 0.02227 0.10757
Sb5 -0.00131 -0.02033 -0.10636
Sb6 0.01183 0.37234 -0.07906
W1 0.07147 -0.00264 -0.00050
W2 0.07004 -0.00205 -0.00074
W3 0.07047 -0.00411 0.00074
W4 0.07029 -0.00116 0.00105
W5 0.07077 -0.00344 -0.00106
W6 0.06896 -0.00001 0.00040

strain zz +1%
stress 0.5809 0.6216 1.7008 -0.0825 -0.0036 -0.0026
ε∞ 9.026096 8.343730 4.343519 0.032823 0.053632 -0.461736
F1 -0.09240 -0.01175 0.15170
F2 0.00155 0.00149 0.00460
F3 0.08445 -0.01071 0.13613
F4 0.09231 0.01165 -0.15163
F5 -0.00135 -0.00172 -0.00380
F6 -0.08400 0.01123 -0.13601
S1 -0.01780 -0.00267 0.00118
S2 0.01434 -0.06991 0.12494
S3 -0.00569 0.03468 0.11296
S4 0.01084 0.08585 -0.08644
S5 0.01421 0.04647 -0.08356
S6 -0.01429 -0.04635 0.08302
S7 0.00498 -0.03335 -0.11351
S8 -0.00758 0.03320 -0.13144
S9 0.00577 0.00450 0.30901
S10 0.00107 -0.00463 0.31151
S11 0.00901 -0.00258 -0.31571
S12 0.00202 0.00366 -0.31268
S13 0.00446 0.00039 0.31376
S14 0.00389 -0.00090 -0.31337
S15 -0.00884 -0.08396 0.08553
S16 0.00679 -0.03522 0.13108
S17 -0.01449 0.06847 -0.12457
S18 0.01717 0.00242 -0.00057
S19 -0.00005 -0.00327 0.31725
S20 -0.00046 0.00019 0.31682
S21 -0.00459 0.00038 -0.30499
S22 0.00085 -0.00455 -0.30754
S23 0.00861 -0.00260 0.30368
S24 0.00323 0.00098 -0.31823
Sb1 0.00679 -0.00761 -0.25396
Sb2 0.02826 0.00221 -0.18047
Sb3 -0.02989 -0.00215 0.18152
Sb4 -0.01166 0.02471 -0.18860
Sb5 0.01333 -0.02430 0.19029
Sb6 -0.00745 0.00725 0.25290
W1 -0.00561 0.00102 0.00895
W2 -0.00560 0.00037 -0.00091
W3 -0.00685 0.00420 0.00325
W4 -0.00554 0.00037 -0.00252
W5 -0.00411 0.00257 -0.00748
W6 -0.00568 -0.00007 -0.00208

strain zz -1%
stress -0.6250 -0.6695 -1.7826 0.0889 0.0044 0.0030
ε∞ 9.140467 8.443536 4.410529 0.021658 0.053069 -0.462997
F1 0.10032 0.01130 -0.15997
F2 -0.00046 -0.00275 -0.00505
F3 -0.09231 0.01105 -0.14253
F4 -0.10007 -0.01176 0.15962
F5 0.00057 0.00275 0.00381
F6 0.09230 -0.01097 0.14269
S1 0.01737 0.00389 -0.00135
S2 -0.01355 0.07588 -0.13285
S3 0.00697 -0.03904 -0.11787
S4 -0.00907 -0.09063 0.09092
S5 -0.01159 -0.04932 0.08708
S6 0.01213 0.04869 -0.08692
S7 -0.00643 0.03877 0.11687
S8 0.00839 -0.03618 0.13581
S9 -0.00603 -0.00512 -0.31944
S10 -0.00115 0.00501 -0.32256
S11 -0.01000 0.00358 0.32682
S12 -0.00270 -0.00342 0.32326
S13 -0.00486 -0.00046 -0.32460
S14 -0.00455 0.00162 0.32433
S15 0.00697 0.09137 -0.08946
S16 -0.00748 0.03652 -0.13680
S17 0.01318 -0.07699 0.13183
S18 -0.01566 -0.00365 0.00018
S19 0.00011 0.00347 -0.32868
S20 0.00078 -0.00076 -0.32791
S21 0.00514 -0.00024 0.31499
S22 -0.00107 0.00578 0.31766
S23 -0.00954 0.00247 -0.31352
S24 -0.00359 -0.00094 0.32946
Sb1 -0.00829 0.00717 0.26853
Sb2 -0.02899 -0.00052 0.19139
Sb3 0.03014 0.00023 -0.18955
Sb4 0.01084 -0.03034 0.19821
Sb5 -0.01182 0.03059 -0.19796
Sb6 0.00728 -0.00725 -0.26673
W1 0.00597 -0.00108 -0.01009
W2 0.00610 -0.00078 0.00111
W3 0.00739 -0.00474 -0.00373
W4 0.00605 -0.00065 0.00279
W5 0.00471 -0.00271 0.00803
W6 0.00652 0.00016 0.00222

strain yz +2%
stress -0.0528 -0.2827 -0.2283 1.6165 -0.0201 0.0258
ε∞ 9.072724 8.425966 4.376107 0.080740 0.047756 -0.466057
F1 -0.01157 0.06360 -0.01566
F2 -0.00370 0.01118 -0.01580
F3 -0.00057 0.04964 -0.02047
F4 0.01071 -0.06366 0.01650
F5 0.00410 -0.00669 0.01522
F6 0.00196 -0.04920 0.02183
S1 0.02635 -0.02987 0.00051
S2 0.02603 0.15970 -0.15860
S3 -0.01473 0.08405 0.09822
S4 -0.00890 -0.21552 0.15960
S5 0.00979 -0.13514 0.13455
S6 -0.00916 0.13476 -0.13354
S7 0.01375 -0.07772 -0.09669
S8 0.03855 -0.30665 0.06245
S9 -0.01176 0.32432 -0.00512
S10 -0.00948 0.32590 -0.02067
S11 -0.01263 -0.32719 0.00793
S12 -0.00175 -0.32234 0.02144
S13 -0.01083 0.33000 -0.01267
S14 -0.00760 -0.33227 0.01060
S15 0.00853 0.21818 -0.16155
S16 -0.03806 0.30193 -0.06431
S17 -0.02598 -0.16104 0.15889
S18 -0.02664 0.02773 -0.00304
S19 -0.00698 0.32143 -0.02133
S20 -0.00922 0.32806 -0.01273
S21 -0.00650 -0.32311 0.01274
S22 -0.00918 -0.32496 0.00199
S23 -0.00732 0.31942 -0.01618
S24 -0.00603 -0.31781 0.01249
Sb1 0.02614 -0.10653 0.03632
Sb2 0.01968 -0.20562 0.03328
Sb3 -0.01986 0.20646 -0.02984
Sb4 -0.00703 -0.24028 0.07387
Sb5 0.00789 0.23864 -0.07419
Sb6 -0.02757 0.10157 -0.03759
W1 0.02080 0.00231 0.00302
W2 0.01469 -0.00154 -0.00065
W3 0.01247 -0.00031 0.01182
W4 0.01497 -0.00311 0.00322
W5 0.01733 0.00314 0.00391
W6 0.01932 -0.00148 0.00019

strain yz -2%
stress 0.0083 0.1727 0.1147 -1.6037 0.0187 -0.0226
ε∞ 9.095506 8.382069 4.382584 -0.025763 0.059095 -0.461192
F1 0.01185 -0.06333 0.01551
F2 0.00462 -0.01165 0.01797
F3 -0.00006 -0.05091 0.02208
F4 -0.01084 0.06287 -0.01658
F5 -0.00469 0.00709 -0.01771
F6 -0.00087 0.05117 -0.02316
S1 -0.02635 0.02925 -0.00086
S2 -0.02395 -0.14840 0.14020
S3 0.01504 -0.09172 -0.10994
S4 0.01400 0.19257 -0.13830
S5 -0.00771 0.12182 -0.12046
S6 0.00749 -0.12193 0.11912
S7 -0.01457 0.08663 0.10650
S8 -0.03454 0.29793 -0.03499
S9 -0.00413 -0.32386 -0.02144
S10 -0.00673 -0.32665 -0.00544
S11 -0.00399 0.32731 0.01807
S12 -0.01546 0.32331 0.00387
S13 -0.00550 -0.32951 -0.01422
S14 -0.00941 0.33284 0.01664
S15 -0.01362 -0.19224 0.14092
S16 0.03427 -0.29540 0.03572
S17 0.02347 0.14716 -0.14094
S18 0.02782 -0.02723 0.00233
S19 -0.00938 -0.32120 -0.00389
S20 -0.00704 -0.32733 -0.01325
S21 -0.00963 0.32376 0.01252
S22 -0.00773 0.32553 0.02472
S23 -0.01063 -0.32003 -0.00855
S24 -0.01062 0.31884 0.01232
Sb1 -0.02660 0.10928 -0.03694
Sb2 -0.01965 0.20029 -0.00476
Sb3 0.01920 -0.20108 0.00441
Sb4 0.00516 0.24173 -0.04613
Sb5 -0.00517 -0.23961 0.04854
Sb6 0.02636 -0.10493 0.03885
W1 0.01224 -0.00256 -0.00394
W2 0.01872 0.00105 0.00062
W3 0.02079 -0.00111 -0.01232
W4 0.01856 0.00229 -0.00325
W5 0.01569 -0.00348 -0.00374
W6 0.01360 0.00145 -0.00013

strain xz +2%
stress -0.0052 -0.0023 -0.0579 -0.0181 1.5197 -0.0288
ε∞ 9.106508 8.399370 4.380392 0.020364 0.098320 -0.463953
F1 0.21407 -0.00116 -0.24621
F2 0.00918 -0.00474 -0.00299
F3 0.18039 -0.01215 0.20701
F4 -0.21353 0.00025 0.24526
F5 -0.00937 0.00409 0.00244
F6 -0.17973 0.01340 -0.20644
S1 -0.01985 0.03590 -0.03623
S2 0.11184 0.03877 0.00476
S3 0.03847 0.01570 -0.01113
S4 0.00129 0.00231 0.02095
S5 -0.09476 0.00605 0.00724
S6 0.09393 -0.00630 -0.00916
S7 -0.03872 -0.01564 0.00716
S8 -0.02442 0.03989 -0.01724
S9 0.31976 -0.00139 0.00165
S10 0.32580 -0.00318 -0.00924
S11 -0.31273 -0.00259 0.03249
S12 -0.30915 0.00361 0.02092
S13 0.32364 -0.00195 -0.00804
S14 -0.30752 0.00341 0.02054
S15 -0.00147 -0.00106 -0.01951
S16 0.02428 -0.03989 0.01759
S17 -0.11206 -0.04021 -0.00499
S18 0.01899 -0.03684 0.03622
S19 0.32713 0.00040 -0.01072
S20 0.32437 -0.00042 -0.01686
S21 -0.31152 0.00149 0.00443
S22 -0.30494 -0.00075 0.01239
S23 0.33445 0.00128 0.01055
S24 -0.30942 0.00128 0.02445
Sb1 -0.45320 0.02938 0.03416
Sb2 -0.05056 0.01893 0.03514
Sb3 0.04948 -0.01952 -0.03481
Sb4 -0.05215 -0.00590 0.00126
Sb5 0.05196 0.00757 0.00163
Sb6 0.45215 -0.02966 -0.03302
W1 -0.01537 0.00210 -0.01043
W2 -0.02112 -0.00289 -0.01139
W3 -0.01492 -0.00112 -0.01587
W4 -0.01495 0.00106 -0.01678
W5 -0.01907 -0.00102 -0.01158
W6 -0.01065 0.00155 -0.01562

strain xz -2%
stress -0.0933 -0.0412 -0.0420 0.0207 -1.5207 0.0294
ε∞ 9.068935 8.395776 4.376556 0.034329 0.008669 -0.460933
F1 -0.19060 0.00044 0.21787
F2 -0.00846 0.00575 0.00263
F3 -0.20410 0.01387 -0.23389
F4 0.19019 -0.00012 -0.21720
F5 0.00897 -0.00535 -0.00247
F6 0.20382 -0.01460 0.23355
S1 0.01890 -0.03425 0.03406
S2 -0.11353 -0.03726 -0.00767
S3 -0.03844 -0.01498 0.01385
S4 -0.00057 -0.00172 -0.02023
S5 0.09560 -0.00744 -0.00857
S6 -0.09441 0.00736 0.00997
S7 0.03832 0.01623 -0.01110
S8 0.02367 -0.04164 0.01421
S9 -0.30456 0.00087 -0.02726
S10 -0.30993 0.00350 -0.01628
S11 0.32786 0.00340 -0.00709
S12 0.32482 -0.00403 0.00412
S13 -0.30716 0.00153 -0.01722
S14 0.32239 -0.00246 0.00443
S15 0.00065 0.00325 0.01904
S16 -0.02342 0.03966 -0.01577
S17 0.11325 0.03604 0.00732
S18 -0.01702 0.03503 -0.03433
S19 -0.31130 -0.00029 -0.01494
S20 -0.30833 -0.00009 -0.00858
S21 0.32719 -0.00131 0.02114
S22 0.32166 0.00188 0.01243
S23 -0.31852 -0.00151 -0.03652
S24 0.32490 -0.00100 0.00127
Sb1 0.44987 -0.03151 0.02195
Sb2 0.05019 -0.01856 -0.03391
Sb3 -0.04970 0.01887 0.03657
Sb4 0.05499 0.00356 -0.00010
Sb5 -0.05418 -0.00452 -0.00061
Sb6 -0.45041 0.03159 -0.02233
W1 -0.01598 -0.00184 0.00983
W2 -0.01026 0.00307 0.01168
W3 -0.01617 0.00000 0.01567
W4 -0.01652 -0.00111 0.01701
W5 -0.01247 0.00079 0.01202
W6 -0.02121 -0.00110 0.01545

strain xy +2%
stress -0.1119 -0.1551 -0.0096 0.0241 -0.0303 1.0011
ε∞ 9.070887 8.367011 4.374389 0.031493 0.049081 -0.387839
F1 0.02091 -0.02274 -0.01464
F2 -0.04000 -0.02178 -0.00225
F3 0.00566 0.02146 -0.00369
F4 -0.02023 0.02236 0.01331
F5 0.03985 0.02260 0.00216
F6 -0.00432 -0.02126 0.00535
S1 0.02511 -0.00846 0.01140
S2 0.00151 0.01210 0.03825
S3 -0.05533 0.08010 -0.01159
S4 -0.03934 0.06145 -0.01623
S5 0.00464 -0.00891 0.01032
S6 -0.00389 0.00863 -0.01125
S7 0.05381 -0.07691 0.01104
S8 0.03232 -0.02444 0.01804
S9 -0.00305 0.06981 -0.00203
S10 -0.00463 0.07062 0.00018
S11 -0.00242 0.07166 -0.00316
S12 -0.00244 0.07043 0.00008
S13 -0.00197 0.07123 0.00274
S14 -0.00485 0.07293 -0.00291
S15 0.03575 -0.05874 0.01584
S16 -0.03117 0.02158 -0.01771
S17 -0.00217 -0.01365 -0.03827
S18 -0.02071 0.00794 -0.01146
S19 -0.00351 0.06840 0.00132
S20 -0.00565 0.06899 -0.00085
S21 -0.00474 0.07123 0.00078
S22 -0.00482 0.06987 0.00030
S23 -0.00336 0.07596 0.00082
S24 -0.00451 0.06884 0.00184
Sb1 -0.00658 0.02752 0.03175
Sb2 0.06850 0.01607 0.02065
Sb3 -0.06853 -0.01692 -0.01884
Sb4 0.03916 0.00809 -0.02148
Sb5 -0.03888 -0.00795 0.02281
Sb6 0.00420 -0.02826 -0.03207
W1 0.00857 -0.14304 0.00618
W2 0.00819 -0.14067 -0.00153
W3 0.00661 -0.14208 -0.00591
W4 0.00721 -0.14141 -0.00010
W5 0.00739 -0.14246 0.00071
W6 0.00771 -0.14022 0.00008

strain xy -2%
stress 0.0310 0.1098 0.0016 -0.0244 0.0279 -1.0016
ε∞ 9.099201 8.420781 4.379669 0.023082 0.057888 -0.538700
F1 -0.02152 0.02136 0.01396
F2 0.04110 0.02289 0.00177
F3 -0.00618 -0.02344 0.00336
F4 0.02096 -0.02146 -0.01288
F5 -0.04060 -0.02397 -0.00205
F6 0.00532 0.02401 -0.00475
S1 -0.02075 0.00917 -0.01098
S2 -0.01105 -0.01567 -0.04034
S3 0.05377 -0.07609 0.01128
S4 0.03677 -0.05661 0.01498
S5 -0.00792 0.01082 -0.00902
S6 0.00780 -0.01106 0.00950
S7 -0.05253 0.07403 -0.01231
S8 -0.03052 0.02426 -0.01764
S9 -0.00300 -0.06988 0.00135
S10 -0.00179 -0.07088 -0.00100
S11 -0.00402 -0.07112 0.00357
S12 -0.00428 -0.07008 0.00013
S13 -0.00421 -0.07150 -0.00350
S14 -0.00197 -0.07220 0.00372
S15 -0.03356 0.05686 -0.01442
S16 0.02941 -0.02355 0.01612
S17 0.01120 0.01465 0.03974
S18 0.01773 -0.00882 0.01092
S19 -0.00291 -0.06857 -0.00166
S20 -0.00048 -0.06905 0.00051
S21 -0.00175 -0.07097 -0.00019
S22 -0.00179 -0.06926 0.00038
S23 -0.00307 -0.07623 -0.00145
S24 -0.00170 -0.06835 -0.00189
Sb1 0.00527 -0.02192 -0.02242
Sb2 -0.07776 -0.01619 -0.02041
Sb3 0.07714 0.01678 0.02158
Sb4 -0.03518 -0.01002 0.02344
Sb5 0.03551 0.01079 -0.02282
Sb6 -0.00456 0.02215 0.02330
W1 0.00393 0.14296 -0.00645
W2 0.00457 0.14037 0.00169
W3 0.00601 0.14167 0.00589
W4 0.00557 0.14121 0.00013
W5 0.00555 0.14259 -0.00084
W6 0.00551 0.14034 -0.00032
```

For the strain xx, ε∞ xx has the slope (9.125329 − 9.030832)/0.02 = 4.7249. The slope of the inverse is −ε∞⁻¹ (slope) ε∞⁻¹. Here and for the indices, ε∞ is the unstrained one of the permittivity's run, from a mesh of 5×3×2, whose xx, yy, zz, yz, xz and xy are 9.0750, 8.3893, 4.3763, 0.0273, 0.0534, -0.4624. With the light's pairs xx, yy, zz, yz, xz and xy as rows and the strains as columns, and averaged over the symmetry, p with the atoms held is:

```
-0.057  -0.008   0.070   0.007  -0.011   0.004
-0.018  -0.097   0.072  -0.015  -0.001   0.014
 0.127   0.087   0.175   0.009  -0.004   0.007
 0.006  -0.002  -0.016  -0.072   0.006  -0.005
-0.001   0.000  -0.003   0.003  -0.056   0.005
 0.001   0.000   0.007   0.002   0.000  -0.048
```

The strain's forces shift the atoms by the inverse of the force constants times those forces, and the Raman tensors turn the shifts into a further change of ε∞, 4π/V times their product. That adds:

```
 0.235   0.099   0.061  -0.008   0.011  -0.038
 0.045   0.023   0.060   0.017   0.002  -0.004
 0.151   0.171   0.442  -0.002  -0.001   0.032
-0.010  -0.008   0.010   0.025   0.000   0.004
-0.005   0.009  -0.004  -0.004   0.015  -0.007
 0.015   0.012   0.001  -0.002   0.002  -0.010
```

So the whole tensor is:

```
 0.178   0.091   0.131  -0.001   0.000  -0.034
 0.027  -0.075   0.132   0.002   0.001   0.010
 0.279   0.258   0.617   0.007  -0.005   0.039
-0.004  -0.010  -0.006  -0.047   0.006  -0.001
-0.006   0.008  -0.007  -0.001  -0.041  -0.001
 0.016   0.012   0.008   0.000   0.003  -0.059
```

The strain yy was repeated from a mesh of 7×4×2, which returned these values of ε∞ for its two senses:

```
9.082461 8.462458 4.360639 0.028311 0.053405 -0.467236
9.068779 8.325744 4.393560 0.026314 0.053680 -0.458314
```

Its largest entry is p₃₃ = 0.617. The tests of the frequencies move the ions' part by up to 0.0023, and the Raman tensors' error by up to 0.1073. That repeat moves its column by up to 0.0008. In quadrature, and rounded up, that is ±0.108. The cutoff and the size of the strains weren't tested.

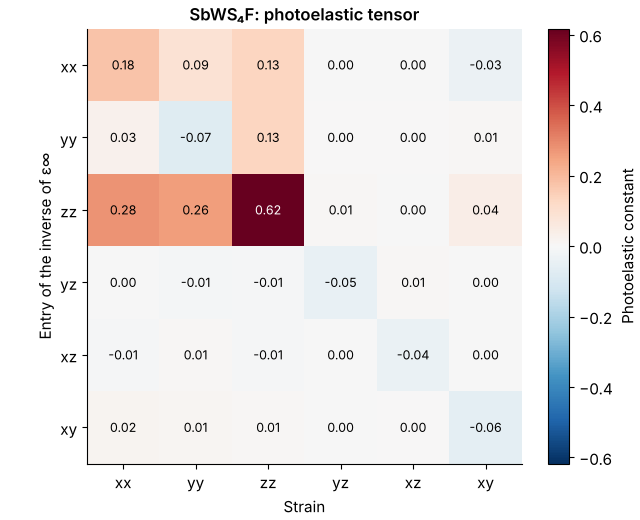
The photoelastic constants of polymorph S2 of SbWS4F, with the atoms free: the change of each entry of the inverse of ε∞ for each strain.

The same stresses and forces give the elastic constants in GPa, with the atoms free:

```
119.6   27.1    4.5    0.0    0.4   -1.8
 27.1  114.2    9.1   -0.8    0.5   -4.0
  4.5    9.1   26.0   -0.2    0.4   -1.0
  0.0   -0.8   -0.2    4.3    0.2    0.1
  0.4    0.5    0.4    0.2    6.1    1.6
 -1.8   -4.0   -1.0    0.1    1.6   38.4
```

Their inverse gives the strains for a pressure of 1 GPa as -0.6027, -0.4569, -3.6019, -0.2871, 0.3600, -0.1839%. Through p, ε∞ then changes by 0.50416, 0.32151 and 0.48258 along x, y and z, and over 2n that is 0.08368, 0.05550 and 0.11534 in the index for each GPa.

Sound bends light in proportion to n⁶p²/ρv³. The density ρ is 4955 kg/m³, and the speed v of a compression along each axis, taken as √(C/ρ) with that axis's own constant, is 4914, 4801 and 2289 m/s. With the light's polarisation as rows and the sound's direction as columns, the figures in 10⁻¹⁵ s³/kg are:

```
 40.34   11.24  215.47
  0.73    6.00  172.30
 11.09   10.16  537.20
```

That leaves out the coupling to shear waves along an axis of low symmetry.

The error bars are numerical, and rounded up. They leave out the functional's own error, which is usually the larger, and all effects of temperature.

```
Our DFT code, r²SCAN+rVV10, the stress and forces of a strained cell: 42 atoms (P1 at rest), 6×4×2 k-points, 500 eV, 20 s (median of 12 runs) on one NVIDIA GB200 GPU
Our DFT code, r²SCAN, ε∞ of a strained cell: 42 atoms (P1 at rest), 5×3×2 k-points, 500 eV, 4.7 min (median of 12 runs) on one NVIDIA GB200 GPU
Our DFT code, r²SCAN, ε∞ of a strained cell, from a finer mesh: 42 atoms (P1 at rest), 7×4×2 k-points, 500 eV, 5.9 min (median of 2 runs) on one NVIDIA GB200 GPU
```
